# Bound pairs of defects: K2Ca2Ge3F18, polymorph F3-1

The nominal charges in K2Ca2Ge3F18 are K +1, Ca +2, Ge +4 and F -1.

Defects of opposite charge attract, and two antisites that undo each other can sit side by side. So the cheapest neutral exchanges or pairs of vacancies were put in one cell and relaxed, the first on its chosen site and the second on the nearest site of its kind. A vacancy near its own interstitial wasn't tried. Such a pair may heal, but where it doesn't it can be much cheaper than the two apart. Such a cell is neutral, but its dipole still meets its images. That is taken away as for two point charges, of the size that the two have when apart, in the static permittivity, and half of it joins the error bar, taken at their nominal charges if those are larger.

The supercell of 100 atoms, the settings of VASP's r²SCAN+rVV10, the formation energy and the crystal's chemical potentials are those of the native point defects. There the perfect cell's energy was −788.4480 eV, and HSE06's band edges gave E_v = −4.543 eV and a gap of 8.49 eV.

## The F vacancy with the K vacancy

The two sites are 2.81 Å apart in the perfect crystal. VASP printed this energy after each step of the relaxation, in eV, and then these last iterations.

```
   1 F= -.76936687E+03 E0= -.76936687E+03  d E =-.243865E-35
   1 F= -.77088082E+03 E0= -.77088082E+03  d E =-.770881E+03
   2 F= -.77097331E+03 E0= -.77097331E+03  d E =-.770973E+03
   3 F= -.77115147E+03 E0= -.77115147E+03  d E =-.771151E+03
   4 F= -.77119359E+03 E0= -.77119359E+03  d E =-.771194E+03
   5 F= -.77124443E+03 E0= -.77124443E+03  d E =-.771244E+03
   6 F= -.77126660E+03 E0= -.77126660E+03  d E =-.771267E+03
   7 F= -.77128370E+03 E0= -.77128370E+03  d E =-.771284E+03
   8 F= -.77128876E+03 E0= -.77128876E+03  d E =-.771289E+03
   9 F= -.77129207E+03 E0= -.77129207E+03  d E =-.771292E+03
  10 F= -.77129346E+03 E0= -.77129346E+03  d E =-.771293E+03
  11 F= -.77129457E+03 E0= -.77129457E+03  d E =-.771295E+03
  12 F= -.77129468E+03 E0= -.77129468E+03  d E =-.771295E+03
  13 F= -.77129478E+03 E0= -.77129478E+03  d E =-.771295E+03
   1 F= -.77129552E+03 E0= -.77129552E+03  d E =-.540820E-36

       N       E                     dE             d eps       ncg     rms          rms(c)
...
DAV:   2    -0.771331115503E+03    0.45148E-01   -0.25977E-01   720   0.118E+00    0.911E-01
DAV:   3    -0.771299335513E+03    0.31780E-01   -0.36783E-02   736   0.889E-01    0.343E-01
DAV:   4    -0.771296117128E+03    0.32184E-02   -0.47345E-02   728   0.687E-01    0.197E-01
DAV:   5    -0.771295785834E+03    0.33129E-03   -0.83810E-03   760   0.270E-01    0.789E-02
DAV:   6    -0.771295677040E+03    0.10879E-03   -0.31009E-03   696   0.126E-01    0.998E-02
DAV:   7    -0.771295518537E+03    0.15850E-03   -0.99518E-04   592   0.121E-01
   1 F= -.77129552E+03 E0= -.77129552E+03  d E =-.540820E-36

  free  energy   TOTEN  =      -771.29551854 eV
  energy  without entropy=     -771.29551854  energy(sigma->0) =     -771.29551854
```

With the other k-point the same atoms gave this.

```
   1 F= -.77131741E+03 E0= -.77131741E+03  d E =-.150675E-35
```

Among the native defects, the two relaxed states gave these values.

| State | E_defect − E_perfect (eV) | Far atoms' constant (V) | E_corr (eV) | E_f against the pure elements, at E_F = 0 (eV) |
|---|---|---|---|---|
| F vacancy at +1 | 6.693 | 0.042 | 0.246 | −0.46 |
| K vacancy at −1 | 10.568 | 0.029 | 0.317 | 9.72 |

The pair's cell lies −771.2955 − (−788.4480) = 17.152 eV from the perfect one, and its largest force ended at 0.047 eV/Å. The relaxation and the second sampling of k took 19 min of wall time on 16 CPU cores. Far apart the two are cheapest at charges +1 and −1, where they cost (6.693) + (0.246) + (10.568) + (0.317) = 17.824 eV, counting each one's difference and its correction. Two such point charges attract by 0.876 eV among their images and by 0.880 eV alone, so −0.004 eV is added to the pair's cell. Their binding energy is 17.824 − (17.149) = 0.68 ± 0.11 eV, where a positive value means that they attract. The error bar covers the k-points, the corrections and the three relaxations, and leaves out strain between images and the functional. With the removed atoms returned to their reservoirs, the pair costs 1.68 eV when F-rich and 1.83 eV when F-poor.

## The Ca-on-K antisite with the K-on-Ca antisite

The two sites are 3.97 Å apart in the perfect crystal. VASP printed this energy after each step of the relaxation, in eV, and then these last iterations.

```
   1 F= -.78388636E+03 E0= -.78388636E+03  d E =-.347725E-28
   1 F= -.78576261E+03 E0= -.78576261E+03  d E =-.785763E+03
   2 F= -.78622942E+03 E0= -.78622942E+03  d E =-.786229E+03
   3 F= -.78643201E+03 E0= -.78643201E+03  d E =-.786432E+03
   4 F= -.78654229E+03 E0= -.78654229E+03  d E =-.786542E+03
   5 F= -.78660691E+03 E0= -.78660691E+03  d E =-.786607E+03
   6 F= -.78663625E+03 E0= -.78663625E+03  d E =-.786636E+03
   7 F= -.78665174E+03 E0= -.78665174E+03  d E =-.786652E+03
   8 F= -.78665881E+03 E0= -.78665881E+03  d E =-.786659E+03
   9 F= -.78666496E+03 E0= -.78666496E+03  d E =-.786665E+03
  10 F= -.78666915E+03 E0= -.78666915E+03  d E =-.786669E+03
  11 F= -.78667226E+03 E0= -.78667226E+03  d E =-.786672E+03
   1 F= -.78667516E+03 E0= -.78667516E+03  d E =-.258455E-22
   1 F= -.78665403E+03 E0= -.78665403E+03  d E =-.748748E-12
   1 F= -.78667753E+03 E0= -.78667753E+03  d E =-.176012E-25

       N       E                     dE             d eps       ncg     rms          rms(c)
...
DAV:   7    -0.786682266170E+03    0.14585E-01   -0.27245E-02   816   0.920E-01    0.192E-01
DAV:   8    -0.786678124316E+03    0.41419E-02   -0.24589E-02   832   0.747E-01    0.203E-01
DAV:   9    -0.786678473539E+03   -0.34922E-03   -0.12982E-02   736   0.295E-01    0.163E-01
DAV:  10    -0.786678180947E+03    0.29259E-03   -0.18532E-03   680   0.929E-02    0.101E-01
DAV:  11    -0.786677615284E+03    0.56566E-03   -0.35687E-03   736   0.242E-01    0.110E-01
DAV:  12    -0.786677534142E+03    0.81142E-04   -0.11590E-03   632   0.135E-01
   1 F= -.78667753E+03 E0= -.78667753E+03  d E =-.176012E-25

  free  energy   TOTEN  =      -786.67753414 eV
  energy  without entropy=     -786.67753414  energy(sigma->0) =     -786.67753414
```

With the other k-point the same atoms gave this.

```
   1 F= -.78669960E+03 E0= -.78669960E+03  d E =-.515771E-22
```

Among the native defects, the two relaxed states gave these values.

| State | E_defect − E_perfect (eV) | Far atoms' constant (V) | E_corr (eV) | E_f against the pure elements, at E_F = 0 (eV) |
|---|---|---|---|---|
| Ca-on-K antisite at +1 | −3.952 | −0.091 | 0.379 | −7.08 |
| K-on-Ca antisite at −1 | 5.605 | 0.073 | 0.361 | 9.47 |

The pair's cell lies −786.6775 − (−788.4480) = 1.770 eV from the perfect one, and its largest force ended at 0.034 eV/Å. The relaxation and the second sampling of k took 24 min of wall time on 16 CPU cores. Far apart the two are cheapest at charges +1 and −1, where they cost (−3.952) + (0.379) + (5.605) + (0.361) = 2.392 eV, counting each one's difference and its correction. Two such point charges attract by 0.625 eV among their images and by 0.617 eV alone, so +0.008 eV is added to the pair's cell. Their binding energy is 2.392 − (1.778) = 0.61 ± 0.10 eV, where a positive value means that they attract. The error bar covers the k-points, the corrections and the three relaxations, and leaves out strain between images and the functional. An exchange adds and removes nothing, so the pair costs 1.78 eV under any conditions.

## The Ca-on-Ge antisite with the Ge-on-Ca antisite

The two sites are 3.28 Å apart in the perfect crystal. VASP printed this energy after each step of the relaxation, in eV, and then these last iterations.

```
   1 F= -.77071899E+03 E0= -.77071298E+03  d E =-.120246E-01
   1 F= -.77720126E+03 E0= -.77719282E+03  d E =-.777201E+03
   2 F= -.77987431E+03 E0= -.77987313E+03  d E =-.779874E+03
   3 F= -.78076319E+03 E0= -.78076319E+03  d E =-.780763E+03
   4 F= -.78126982E+03 E0= -.78126982E+03  d E =-.781270E+03
   5 F= -.78104901E+03 E0= -.78104901E+03  d E =-.781049E+03
   6 F= -.78185305E+03 E0= -.78185305E+03  d E =-.781853E+03
   7 F= -.78264850E+03 E0= -.78264850E+03  d E =-.782649E+03
   8 F= -.78298461E+03 E0= -.78298461E+03  d E =-.782985E+03
   9 F= -.78320976E+03 E0= -.78320976E+03  d E =-.783210E+03
  10 F= -.78345748E+03 E0= -.78345748E+03  d E =-.783457E+03
  11 F= -.78355877E+03 E0= -.78355877E+03  d E =-.783559E+03
  12 F= -.78372023E+03 E0= -.78372023E+03  d E =-.783720E+03
  13 F= -.78377141E+03 E0= -.78377141E+03  d E =-.783771E+03
  14 F= -.78383435E+03 E0= -.78383435E+03  d E =-.783834E+03
  15 F= -.78386021E+03 E0= -.78386021E+03  d E =-.783860E+03
  16 F= -.78390180E+03 E0= -.78390180E+03  d E =-.783902E+03
  17 F= -.78392073E+03 E0= -.78392073E+03  d E =-.783921E+03
  18 F= -.78396152E+03 E0= -.78396152E+03  d E =-.783962E+03
  19 F= -.78397474E+03 E0= -.78397474E+03  d E =-.783975E+03
  20 F= -.78399388E+03 E0= -.78399388E+03  d E =-.783994E+03
  21 F= -.78400183E+03 E0= -.78400183E+03  d E =-.784002E+03
  22 F= -.78400685E+03 E0= -.78400685E+03  d E =-.784007E+03
  23 F= -.78400125E+03 E0= -.78400125E+03  d E =-.784001E+03
  24 F= -.78400867E+03 E0= -.78400867E+03  d E =-.784009E+03
  25 F= -.78362441E+03 E0= -.78362441E+03  d E =-.783624E+03
  26 F= -.78400198E+03 E0= -.78400198E+03  d E =-.784002E+03
  27 F= -.78399785E+03 E0= -.78399785E+03  d E =-.783998E+03
  28 F= -.78399879E+03 E0= -.78399879E+03  d E =-.783999E+03
  29 F= -.78394626E+03 E0= -.78394626E+03  d E =-.783946E+03
   1 F= -.78399930E+03 E0= -.78399930E+03  d E =-.587661E-15

       N       E                     dE             d eps       ncg     rms          rms(c)
DAV:   1    -0.783999279240E+03   -0.78400E+03   -0.48423E-04   376   0.312E-02    0.894E-03
DAV:   2    -0.783999299662E+03   -0.20422E-04   -0.11729E-04   356   0.156E-02    0.988E-03
DAV:   3    -0.783999301788E+03   -0.21266E-05   -0.47001E-05   356   0.963E-03
   1 F= -.78399930E+03 E0= -.78399930E+03  d E =-.587661E-15

  free  energy   TOTEN  =      -783.99930179 eV
  energy  without entropy=     -783.99930179  energy(sigma->0) =     -783.99930179
```

With the other k-point the same atoms gave this.

```
   1 F= -.78402109E+03 E0= -.78402109E+03  d E =-.132500E-12
```

Among the native defects, the two relaxed states gave these values.

| State | E_defect − E_perfect (eV) | Far atoms' constant (V) | E_corr (eV) | E_f against the pure elements, at E_F = 0 (eV) |
|---|---|---|---|---|
| Ca-on-Ge antisite at −2 | 6.122 | −0.031 | 1.090 | 9.26 |
| Ge-on-Ca antisite at +2 | 0.522 | 0.092 | 0.967 | −0.56 |

The pair's cell lies −783.9993 − (−788.4480) = 4.449 eV from the perfect one, and its largest force ended at 0.176 eV/Å. The relaxation and the second sampling of k took 107 min of wall time on 16 CPU cores. Far apart the two are cheapest at charges −2 and +2, where they cost (6.122) + (1.090) + (0.522) + (0.967) = 8.701 eV, counting each one's difference and its correction. Two such point charges attract by 3.226 eV among their images and by 2.967 eV alone, so +0.259 eV is added to the pair's cell. Their binding energy is 8.701 − (4.708) = 3.99 ± 0.44 eV, where a positive value means that they attract. The error bar covers the k-points, the corrections and the three relaxations, and leaves out strain between images and the functional. An exchange adds and removes nothing, so the pair costs 4.71 eV under any conditions.

At the undoped crystal's Fermi level at 600 K a lone defect can take another charge. In their lowest charges there, the two cost 6.58 eV when F-rich and 5.49 eV when F-poor, so against those the neutral pair is bound by 1.87 and 0.78 eV. A charged pair wasn't tried, and could bind more.

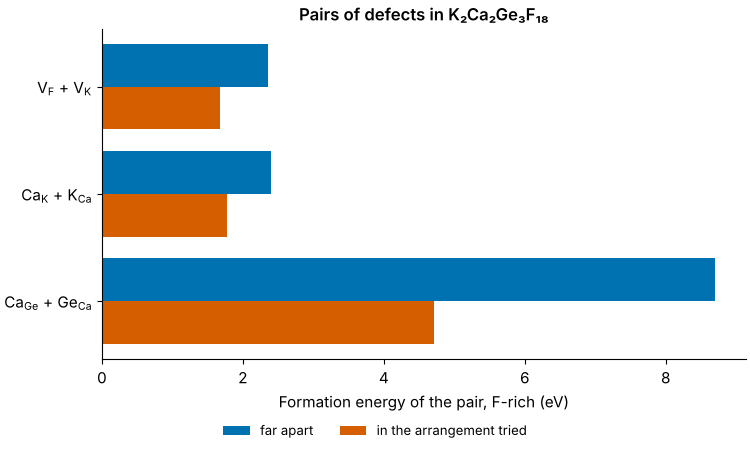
Each neutral pair's formation energy with its two defects far apart, and with the second on the nearest site of its kind to the first one's chosen site, which needn't be the closest pair in the crystal. The difference is their binding energy. A subscript is the site. The condition matters only to a pair of vacancies.

One arrangement of each pair was tried: the first defect on its chosen site, and the second on the nearest to that, which needn't be its own best. Another may bind more strongly.
